# The orderings of TaBi6SbF40 on framework F2

The nominal charges in TaBi6SbF40 are Ta +5, Bi +5, Sb +5 and F -1. This lists ways in which its elements can be arranged on one framework, each relaxed, atoms and cell together. These energies come from a learned interatomic potential, not from DFT, and are for static structures at zero pressure.

Framework F2 was taken from state S23. In its cell of 48 atoms, Sb, Ta and Bi share sites, which gives 56 arrangements. With the shared sites taken as alike it has space group C2, and 2 symmetry operations map the cell on itself. Symmetry leaves 28 distinct ones, and all were relaxed.

The mean cell, in Å and degrees: a 7.586, b 9.988, c 10.056, α 71.7, β 84.2, γ 70.8
Its other atoms, in fractional coordinates:
F 0.695 0.267 0.387
F 0.099 0.839 0.881
F 0.696 0.884 0.614
F 0.309 0.061 0.861
F 0.903 0.068 0.630
F 0.903 0.979 0.372
F 0.115 0.173 0.371
F 0.497 0.751 0.865
F 0.115 0.768 0.629
F 0.509 0.079 0.384
F 0.304 0.953 0.633
F 0.509 0.164 0.618
F 0.916 0.651 0.888
F 0.705 0.949 0.874
F 0.309 0.282 0.141
F 0.706 0.196 0.129
F 0.304 0.895 0.367
F 0.915 0.389 0.113
F 0.100 0.110 0.121
F 0.493 0.000 0.138
F 0.697 0.765 0.387
F 0.101 0.336 0.880
F 0.696 0.384 0.614
F 0.310 0.561 0.862
F 0.904 0.568 0.629
F 0.902 0.478 0.373
F 0.118 0.672 0.372
F 0.493 0.250 0.864
F 0.115 0.267 0.631
F 0.510 0.578 0.383
F 0.303 0.451 0.635
F 0.512 0.663 0.617
F 0.913 0.151 0.888
F 0.707 0.449 0.872
F 0.310 0.781 0.141
F 0.707 0.695 0.129
F 0.304 0.394 0.367
F 0.914 0.890 0.115
F 0.101 0.611 0.122
F 0.494 0.500 0.138
The shared sites:
1 0.308 0.756 0.747
2 0.737 0.065 0.501
3 0.307 0.088 0.255
4 0.872 0.781 0.001
5 0.308 0.255 0.747
6 0.737 0.564 0.501
7 0.308 0.588 0.255
8 0.873 0.281 0.000

Each line gives the elements on the shared sites in that order, the space group before relaxing if it isn't P1, the number of arrangements that symmetry makes the same as this one, the relaxed volume in Å³/atom, and the energy in meV per atom above the lowest state of TaBi6SbF40 that the search found. 

Bi Bi Bi Sb Bi Bi Ta Bi, ×2, 14.21, +10.6
Bi Bi Sb Bi Bi Ta Bi Bi, ×2, 14.25, +3.0
Bi Ta Sb Bi Bi Bi Bi Bi, ×2, 14.26, +2.5
Bi Bi Sb Bi Bi Bi Ta Bi, ×2, 14.19, +11.3
Ta Bi Bi Bi Bi Bi Bi Sb, ×2, 14.21, +10.5
Bi Sb Ta Bi Bi Bi Bi Bi, ×2, 14.23, +11.6
Bi Bi Bi Bi Ta Sb Bi Bi, ×2, 14.22, +11.0
Sb Bi Bi Ta Bi Bi Bi Bi, ×2, 14.24, +2.8
Bi Sb Bi Bi Bi Bi Bi Ta, ×2, 14.27, +2.4
Bi Bi Sb Ta Bi Bi Bi Bi, ×2, 14.24, +3.0
Ta Bi Bi Bi Sb Bi Bi Bi, ×2, 14.19, +11.3
Bi Bi Ta Bi Sb Bi Bi Bi, ×2, 14.20, +11.8
Bi Bi Sb Bi Bi Bi Bi Ta, ×2, 14.25, +2.7
Bi Ta Bi Bi Bi Bi Bi Sb, ×2, 14.27, +1.9
Bi Bi Bi Bi Bi Bi Ta Sb, ×2, 14.21, +10.6
Ta Bi Sb Bi Bi Bi Bi Bi, ×2, 14.19, +11.4
Ta Bi Bi Sb Bi Bi Bi Bi, ×2, 14.22, +10.8
Bi Bi Bi Ta Sb Bi Bi Bi, ×2, 14.24, +3.0
Bi Bi Bi Bi Bi Ta Bi Sb, ×2, 14.27, +1.9
Bi Sb Bi Bi Bi Ta Bi Bi, ×2, 14.28, +2.4
Bi Ta Bi Bi Sb Bi Bi Bi, ×2, 14.27, +2.7
Bi Bi Bi Bi Bi Sb Bi Ta, ×2, 14.27, +2.4
Bi Bi Ta Bi Bi Sb Bi Bi, ×2, 14.23, +10.9
Bi Sb Bi Bi Ta Bi Bi Bi, ×2, 14.24, +11.6
Bi Bi Bi Bi Sb Bi Ta Bi, ×2, 14.19, +11.4
Ta Bi Bi Bi Bi Bi Sb Bi, ×2, 14.21, +11.8
Bi Bi Bi Ta Bi Bi Bi Sb, ×2, 14.25, +2.0
Bi Bi Bi Bi Sb Ta Bi Bi, ×2, 14.25, +2.9

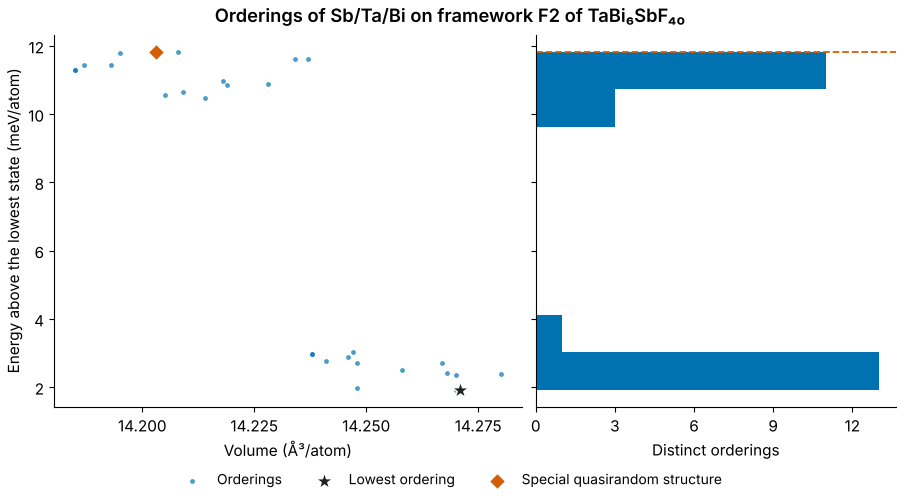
The 28 distinct orderings of Sb/Ta/Bi in the 48-atom cell of framework F2 lie from +1.9 to +11.8 meV/atom once relaxed. The special quasirandom structure lies at +11.8. The mean over all arrangements is +6.9.
